# Isotope shifts of the vibrations: Lu6GeAu, polymorph F1

Lu6GeAu is treated as an alloy, with no charges.

## Ordering F1-1 (Pmc2_1)

It stands for 87% of the polymorph at 300 K. Its modes are its own, so what follows isn't averaged with other orderings.

The modes are from r²SCAN+rVV10, in our DFT code. The log of the vibrations tells of the occupations.

Changing an isotope changes the masses and leaves the force constants alone, so the shifts show which atoms each line belongs to. The dynamical matrix was built again from the force constants that were calculated for the vibrations at Γ, with each of the elements below in turn given another mass, and modes were paired by the overlap of their eigenvectors. A star marks a pair whose squared overlap is under 0.7, where the new mass mixes neighbouring modes and the shift means little. The masses are physical constants.

| Element | Usual mass (amu) | Substituted mass (amu) |
| --- | --- | --- |
| Ge | 72.630 | 75.921 |

| cm⁻¹ | Symmetry | Ge's share (%), and shift with ⁷⁶Ge (cm⁻¹) |
| --- | --- | --- |
| 34.8 | A2 | 2, -0.01 |
| 37.4 | A1 | 3, -0.02 |
| 37.4 | B1 | 2, -0.02 |
| 37.4 | B2 | 4, -0.04 |
| 41.1 | A2 | 5, -0.05 |
| 42.0 | B2 | 3, -0.03 |
| 45.6 | B1 | 3, -0.03 |
| 50.6 | A1 | 1, -0.01 |
| 52.0 | B2 | 3, -0.03 |
| 53.0 | A2 | 3, -0.04 |
| 53.2 | A1 | 1, -0.02 |
| 55.7 | A1 | 5, -0.07 |
| 57.2 | B2 | 5, -0.06 |
| 59.9 | A2 | 4, -0.05 |
| 60.8 | B1 | 1, -0.02 |
| 61.4 | A1 | 3, -0.04 |
| 63.2 | B2 | 10, -0.14 |
| 64.0 | B1 | 3, -0.05 |
| 65.1 | B1 | 2, -0.03 |
| 65.4 | A2 | 2, -0.03 |
| 66.2 | B2 | 3, -0.05 |
| 69.7 | B1 | 7, -0.11 |
| 71.1 | A2 | 3, -0.04 |
| 72.9 | A1 | 2, -0.04 |
| 73.2 | B2 | 1, -0.02 |
| 73.4 | A2 | 4, -0.06 |
| 74.4 | A1 | 3, -0.05 |
| 76.4 | A2 | 5, -0.09 |
| 76.6 | B2 | 2, -0.03 |
| 76.8 | A1 | 3, -0.06 |
| 77.4 | A1 | 1, -0.02 |
| 79.1 | B1 | 1, -0.02 |
| 79.5 | B2 | 4, -0.08 |
| 80.8 | A1 | 3, -0.05 |
| 80.9 | B2 | 4, -0.08 |
| 82.7 | B1 | 0, 0.00 |
| 83.5 | A2 | 0, -0.01 |
| 83.7 | B2 | 6, -0.12 |
| 83.9 | A1 | 6, -0.11 |
| 87.3 | B1 | 0, -0.01 |
| 87.9 | A2 | 1, -0.02 |
| 88.3 | A1 | 4, -0.07 |
| 88.6 | B2 | 3, -0.05 |
| 90.0 | B1 | 2, -0.04 |
| 90.4 | B2 | 2, -0.03 |
| 90.7 | A2 | 0, 0.00 |
| 91.3 | A1 | 6, -0.12 |
| 92.7 | B2 | 1, -0.02 |
| 93.4 | A2 | 5, -0.10 |
| 93.5 | A1 | 1, -0.02 |
| 94.1 | B1 | 2, -0.03 |
| 95.9 | A2 | 3, -0.06 |
| 96.7 | B2 | 4, -0.08 |
| 97.4 | B1 | 0, -0.01 |
| 99.7 | A1 | 5, -0.11 |
| 100.9 | A2 | 1, -0.02 |
| 101.6 | B1 | 2, -0.05 |
| 101.8 | A1 | 5, -0.11 |
| 104.7 | A2 | 2, -0.06 |
| 105.9 | B2 | 6, -0.15 |
| 106.2 | A1 | 2, -0.05 |
| 107.9 | B1 | 6, -0.15 |
| 108.0 | B2 | 2, -0.05 |
| 108.3 | B1 | 0, 0.00 |
| 109.5 | A1 | 4, -0.10 |
| 113.2 | B1 | 0, -0.01 |
| 113.5 | A2 | 0, -0.01 |
| 114.4 | B2 | 1, -0.02 |
| 114.7 | A2 | 1, -0.02 |
| 116.0 | A1 | 1, -0.03 |
| 116.6 | B1 | 1, -0.02 |
| 118.9 | B2 | 0, -0.01 |
| 119.6 | A1 | 0, -0.01 |
| 121.0 | A2 | 1, -0.03 |
| 123.8 | A1 | 1, -0.02 |
| 124.4 | B2 | 0, -0.01 |
| 125.7 | A1 | 2, -0.05 |
| 126.0 | B2 | 2, -0.07 |
| 127.1 | B2 | 1, -0.04 |
| 132.3 | A1 | 1, -0.04 |
| 133.8 | B2 | 0, -0.01 |
| 149.4 | B2 | 76, -2.48 |
| 151.4 | A1 | 79, -2.59 |
| 155.5 | A1 | 84, -2.83 |
| 159.5 | B1 | 82, -2.87 |
| 166.5 | B2 | 73, -2.65 |
| 166.5 | A2 | 77, -2.78 |
| 167.1 | A2 | 82, -2.98 |
| 168.7 | B1 | 79, -2.90 |
| 189.7 | B2 | 89, -3.71 |
| 192.4 | A1 | 85, -3.58 |
| 196.7 | A1 | 85, -3.65 |
| 203.6 | B2 | 88, -3.89 |

For a small change of mass, or a mode that the element dominates, and unless the mode mixes with a near one of its own symmetry, a shift is close to ω[√(1 − s(1 − m/m′)) − 1], where m and m′ are the two masses and s is the element's share of the kinetic energy. That is exact for a diatomic molecule, and for any mode to first order in the change of mass. For the mode at 204 cm⁻¹ (B2) with ⁷⁶Ge that is 203.6 × [√(1 − 0.875 × 0.0434) − 1] = -3.90 cm⁻¹, against -3.89 from the whole matrix. The shifts are harmonic, and leave out the change of volume and the disorder of a mixture of isotopes.

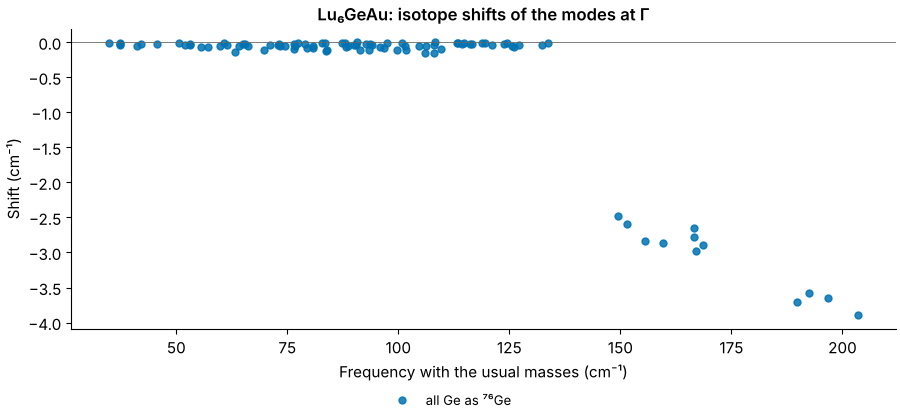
How far each real mode at Γ of ordering F1-1 (Pmc2_1) moves when all atoms of one element are given another isotope's mass.

## Ordering F1-9 (P1)

It stands for 12% of the polymorph at 300 K. Its modes are its own, so what follows isn't averaged with other orderings.

The modes are from r²SCAN+rVV10, in our DFT code. The log of the vibrations tells of the occupations.

Changing an isotope changes the masses and leaves the force constants alone, so the shifts show which atoms each line belongs to. The dynamical matrix was built again from the force constants that were calculated for the vibrations at Γ, with each of the elements below in turn given another mass, and modes were paired by the overlap of their eigenvectors. A star marks a pair whose squared overlap is under 0.7, where the new mass mixes neighbouring modes and the shift means little. The masses are physical constants.

| Element | Usual mass (amu) | Substituted mass (amu) |
| --- | --- | --- |
| Ge | 72.630 | 75.921 |

| cm⁻¹ | Symmetry | Ge's share (%), and shift with ⁷⁶Ge (cm⁻¹) |
| --- | --- | --- |
| 28.7 | A | 4, -0.03 |
| 30.8 | A | 4, -0.03 |
| 32.5 | A | 3, -0.02 |
| 34.8 | A | 5, -0.04 |
| 35.2 | A | 3, -0.02 |
| 35.6 | A | 3, -0.03 |
| 36.2 | A | 5, -0.04 |
| 38.7 | A | 3, -0.02 |
| 38.9 | A | 3, -0.03 |
| 40.4 | A | 4, -0.04 |
| 41.5 | A | 4, -0.03 |
| 42.0 | A | 4, -0.04 |
| 43.0 | A | 4, -0.04 |
| 43.6 | A | 3, -0.03 |
| 44.4 | A | 3, -0.03 |
| 45.6 | A | 2, -0.03 |
| 46.1 | A | 3, -0.03 |
| 46.6 | A | 4, -0.04 |
| 48.2 | A | 5, -0.05 |
| 48.9 | A | 4, -0.05 |
| 49.4 | A | 5, -0.06 |
| 51.0 | A | 5, -0.05 |
| 52.1 | A | 4, -0.05 |
| 52.6 | A | 5, -0.06 |
| 53.5 | A | 3, -0.04 |
| 53.9 | A | 3, -0.03 |
| 54.6 | A | 3, -0.03 |
| 56.6 | A | 4, -0.05 |
| 56.9 | A | 5, -0.06 |
| 57.4 | A | 5, -0.07 |
| 57.8 | A | 4, -0.06 |
| 59.1 | A | 5, -0.07 |
| 59.6 | A | 3, -0.04 |
| 60.2 | A | 3, -0.04 |
| 60.9 | A | 3, -0.04 |
| 61.4 | A | 5, -0.07 |
| 61.6 | A | 3, -0.03 |
| 62.3 | A | 4, -0.05 |
| 63.0 | A | 3, -0.04 |
| 63.8 | A | 3, -0.04 |
| 65.1 | A | 1, -0.02 |
| 65.7 | A | 4, -0.05 |
| 65.8 | A | 4, -0.06 |
| 66.3 | A | 1, -0.02 |
| 66.8 | A | 2, -0.03 |
| 67.0 | A | 3, -0.04 |
| 67.4 | A | 4, -0.07 |
| 68.3 | A | 3, -0.04 |
| 69.6 | A | 5, -0.08 |
| 69.7 | A | 6, -0.09 |
| 70.9 | A | 3, -0.05 |
| 71.7 | A | 2, -0.03 |
| 71.8 | A | 2, -0.03 |
| 72.4 | A | 2, -0.03 |
| 73.0 | A | 3, -0.06 |
| 73.7 | A | 2, -0.04 |
| 74.0 | A | 2, -0.04 |
| 74.2 | A | 3, -0.05 |
| 74.7 | A | 5, -0.08 |
| 75.2 | A | 3, -0.04 |
| 75.7 | A | 5, -0.08 |
| 76.2 | A | 4, -0.07 |
| 76.3 | A | 3, -0.05 |
| 77.0 | A | 2, -0.04 |
| 77.0 | A | 3, -0.05 |
| 77.5 | A | 2, -0.04 |
| 78.2 | A | 2, -0.04 |
| 78.7 | A | 3, -0.05 |
| 79.2 | A | 2, -0.04 |
| 79.8 | A | 3, -0.05 |
| 80.0 | A | 4, -0.07 |
| 80.4 | A | 2, -0.04 |
| 80.8 | A | 2, -0.03 |
| 81.1 | A | 3, -0.05 |
| 81.6 | A | 3, -0.06 |
| 82.5 | A | 4, -0.07 |
| 82.7 | A | 5, -0.10 |
| 83.2 | A | 3, -0.06 |
| 84.6 | A | 3, -0.05 |
| 84.7 | A | 2, -0.04 |
| 84.8 | A | 3, -0.06 |
| 85.6 | A | 2, -0.04 |
| 86.0 | A | 3, -0.05 |
| 86.1 | A | 3, -0.05 |
| 86.7 | A | 2, -0.05 |
| 87.5 | A | 4, -0.08 |
| 88.1 | A | 3, -0.07 |
| 89.1 | A | 3, -0.05 |
| 89.2 | A | 2, -0.05 |
| 89.4 | A | 2, -0.04 |
| 90.1 | A | 2, -0.04 |
| 90.7 | A | 2, -0.04 |
| 91.0 | A | 3, -0.06 |
| 91.2 | A | 2, -0.03 |
| 91.4 | A | 2, -0.04 |
| 92.3 | A | 2, -0.04 |
| 93.1 | A | 3, -0.06 |
| 93.6 | A | 3, -0.06 |
| 93.8 | A | 3, -0.06 |
| 94.3 | A | 2, -0.04 |
| 94.8 | A | 2, -0.05 |
| 95.2 | A | 1, -0.03 |
| 95.6 | A | 2, -0.05 |
| 96.0 | A | 3, -0.06 |
| 97.0 | A | 1, -0.03 |
| 97.0 | A | 2, -0.04 |
| 97.2 | A | 3, -0.06 |
| 97.6 | A | 2, -0.05 |
| 97.9 | A | 2, -0.05 |
| 98.0 | A | 2, -0.04 |
| 98.8 | A | 2, -0.04 |
| 99.6 | A | 3, -0.06 |
| 99.9 | A | 2, -0.04 |
| 100.8 | A | 3, -0.07 |
| 100.8 | A | 2, -0.04 |
| 101.3 | A | 2, -0.05 |
| 101.8 | A | 4, -0.08 |
| 102.2 | A | 0, -0.01 |
| 102.5 | A | 1, -0.03 |
| 103.0 | A | 2, -0.05 |
| 103.8 | A | 3, -0.06 |
| 104.6 | A | 3, -0.08 |
| 105.5 | A | 3, -0.06 |
| 105.8 | A | 2, -0.05 |
| 106.8 | A | 2, -0.04 |
| 107.1 | A | 3, -0.07 |
| 108.2 | A | 3, -0.07 |
| 108.7 | A | 2, -0.05 |
| 109.9 | A | 3, -0.07 |
| 110.6 | A | 1, -0.03 |
| 111.4 | A | 1, -0.03 |
| 112.3 | A | 1, -0.03 |
| 112.7 | A | 2, -0.04 |
| 113.1 | A | 1, -0.03 |
| 113.9 | A | 2, -0.06 |
| 114.2 | A | 2, -0.06 |
| 115.0 | A | 1, -0.03 |
| 115.1 | A | 3, -0.08 |
| 115.2 | A | 1, -0.03 |
| 115.8 | A | 2, -0.06 |
| 117.0 | A | 3, -0.07 |
| 118.2 | A | 1, -0.04 |
| 119.0 | A | 2, -0.05 |
| 119.6 | A | 2, -0.04 |
| 120.2 | A | 1, -0.03 |
| 120.5 | A | 1, -0.03 |
| 121.2 | A | 1, -0.03 |
| 121.9 | A | 1, -0.04 |
| 122.4 | A | 1, -0.03 |
| 123.0 | A | 1, -0.04 |
| 123.5 | A | 1, -0.03 |
| 123.9 | A | 1, -0.03 |
| 124.5 | A | 1, -0.03 |
| 125.2 | A | 2, -0.05 |
| 126.3 | A | 1, -0.04 |
| 126.8 | A | 1, -0.03 |
| 127.6 | A | 1, -0.03 |
| 128.1 | A | 1, -0.03 |
| 130.3 | A | 1, -0.03 |
| 130.7 | A | 1, -0.02 |
| 131.2 | A | 1, -0.03 |
| 136.8 | A | 2, -0.05* |
| 136.9 | A | 4, -0.23* |
| 137.9 | A | 15, -0.47 |
| 139.7 | A | 1, -0.05 |
| 146.2 | A | 66, -2.04 |
| 147.2 | A | 77, -2.43 |
| 153.3 | A | 81, -2.70 |
| 154.4 | A | 78, -2.63 |
| 156.1 | A | 71, -2.39 |
| 157.3 | A | 77, -2.64 |
| 158.5 | A | 79, -2.71 |
| 159.8 | A | 78, -2.71 |
| 163.9 | A | 77, -2.75 |
| 164.7 | A | 78, -2.80 |
| 166.2 | A | 79, -2.86 |
| 167.0 | A | 80, -2.90 |
| 168.8 | A | 78, -2.88 |
| 170.0 | A | 80, -2.97 |
| 174.0 | A | 80, -3.05 |
| 174.8 | A | 79, -3.03 |
| 185.1 | A | 85, -3.45 |
| 186.4 | A | 89, -3.61 |
| 189.4 | A | 85, -3.52 |
| 191.5 | A | 88, -3.67 |
| 192.1 | A | 88, -3.68 |
| 193.5 | A | 87, -3.69 |
| 197.0 | A | 87, -3.74 |
| 197.5 | A | 87, -3.74 |

For a small change of mass, or a mode that the element dominates, and unless the mode mixes with a near one of its own symmetry, a shift is close to ω[√(1 − s(1 − m/m′)) − 1], where m and m′ are the two masses and s is the element's share of the kinetic energy. That is exact for a diatomic molecule, and for any mode to first order in the change of mass. For the mode at 197 cm⁻¹ (A) with ⁷⁶Ge that is 197.0 × [√(1 − 0.869 × 0.0434) − 1] = -3.75 cm⁻¹, against -3.74 from the whole matrix. The shifts are harmonic, and leave out the change of volume and the disorder of a mixture of isotopes.

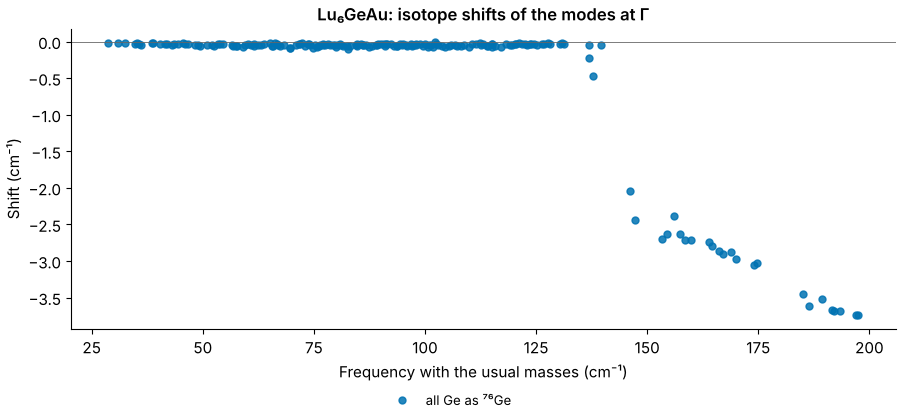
How far each real mode at Γ of ordering F1-9 (P1) moves when all atoms of one element are given another isotope's mass.
